# Phonon polaritons: K5Mn5Se3Br9, polymorph F1

The nominal charges in K5Mn5Se3Br9 are K +1, Mn +2, Se -2 and Br -1.

The state of this polymorph that was run is F1-1.

The modes are from r²SCAN+rVV10 with a Hubbard U of 2.82 eV on Mn, and the response to a field from HSE06, in our DFT code. The log of the vibrations tells of the spins and the U.

Light and a polar vibration of the same frequency mix into a phonon polariton. Its wave vector is k = 2πν√ε(ν), where ε(ν) is ε∞ plus each mode's S/(ν₀² − ν²). The strengths S follow from the Born charges and the modes, and are printed in the log of the infrared spectrum.

With ε∞ of 3.326, 3.496 and 3.299 along x, y and z, and without damping, these give the following. A dash marks a negative permittivity, at which no wave travels. Only the diagonal is used, which is approximate in a crystal of this low symmetry.

| cm⁻¹ | ε xx | ε yy | ε zz | k/2π along x, y, z's fields (cm⁻¹) |
| --- | --- | --- | --- | --- |
| 5.4 | 7.65 | 9.37 | 7.32 | 15 17 15 |
| 10.4 | 7.73 | 9.48 | 7.39 | 29 32 28 |
| 15.4 | 7.88 | 9.69 | 7.52 | 43 48 42 |
| 20.4 | 8.20 | 10.05 | 7.77 | 58 65 57 |
| 25.4 | 10.24 | 10.68 | 9.20 | 81 83 77 |
| 30.4 | 8.73 | 12.30 | 8.41 | 90 107 88 |
| 35.4 | 15.35 | 10.60 | 14.67 | 139 115 136 |
| 40.4 | 6.15 | 14.02 | 5.52 | 100 151 95 |
| 45.4 | 8.00 | 6.67 | 7.16 | 128 117 122 |
| 50.4 | 3.83 | -1.42 | 10.14 | 99 – 160 |
| 55.4 | 7.31 | 5.49 | 7.32 | 150 130 150 |
| 60.4 | 8.66 | 8.84 | 6.25 | 178 180 151 |
| 65.4 | 6.29 | 7.16 | 6.41 | 164 175 166 |
| 70.4 | 8.46 | 4.70 | 7.74 | 205 153 196 |
| 75.4 | 11.34 | 8.75 | 8.43 | 254 223 219 |
| 80.4 | 5.39 | 10.53 | 8.88 | 187 261 240 |
| 85.4 | 8.04 | 12.95 | 10.92 | 242 307 282 |
| 90.4 | 13.45 | 19.07 | 18.96 | 331 395 394 |
| 95.4 | 7.37 | 131.72 | 6.64 | 259 1095 246 |
| 100.4 | 8.63 | -4.80 | 1.79 | 295 – 134 |
| 105.4 | 0.25 | 5.74 | 5.63 | 53 252 250 |
| 110.4 | 9.74 | 12.36 | 5.82 | 345 388 266 |
| 115.4 | -7.31 | -2.97 | 6.03 | – – 283 |
| 120.4 | 7.26 | 6.82 | 31.68 | 324 314 678 |
| 125.4 | 6.39 | 40.16 | 5.13 | 317 795 284 |
| 130.4 | 6.73 | 29.51 | 20.83 | 338 708 595 |
| 135.4 | 250.30 | -103.65 | 1341.87 | 2142 – 4960 |
| 140.4 | 18.99 | -9.72 | -8.40 | 612 – – |
| 145.4 | -4.63 | -4.06 | -2.70 | – – – |
| 150.4 | -2.67 | -1.68 | -5.16 | – – – |
| 155.4 | 1.04 | -0.29 | 10.23 | 159 – 497 |
| 160.4 | 1.01 | 0.66 | -3.78 | 161 130 – |
| 165.4 | 2.61 | 1.39 | -0.43 | 267 195 – |
| 170.4 | 3.39 | 1.99 | 0.02 | 314 240 27 |
| 175.4 | 4.74 | 2.53 | 1.47 | 382 279 213 |
| 180.4 | 15.24 | 3.05 | 4.78 | 704 315 394 |
| 185.4 | 0.15 | 3.60 | 0.68 | 73 352 153 |
| 190.4 | 10.41 | 4.23 | 2.09 | 614 392 275 |
| 195.4 | -0.31 | 5.06 | 2.77 | – 440 325 |
| 200.4 | 3.48 | 6.36 | 3.94 | 374 505 398 |
| 205.4 | 13.89 | 8.98 | 8.37 | 766 616 594 |
| 210.4 | 2.63 | 19.53 | 9.36 | 341 930 644 |
| 215.4 | -3.85 | -25.65 | -3.62 | – – – |
| 220.4 | -0.58 | -4.13 | 0.27 | – – 114 |
| 225.4 | 0.63 | -0.40 | 1.68 | 178 – 292 |
| 230.4 | 1.70 | 2.07 | 4.06 | 301 332 464 |
| 235.4 | 2.04 | 9.30 | 1.63 | 336 718 300 |
| 240.4 | 5.74 | -5.62 | 6.66 | 576 – 621 |
| 245.4 | -1.61 | -1.30 | -2.41 | – – – |
| 250.4 | 0.29 | -0.13 | 0.17 | 134 – 102 |
| 255.4 | 0.96 | 0.49 | 0.88 | 250 178 240 |
| 260.4 | 1.29 | 0.89 | 1.26 | 296 245 292 |
| 265.4 | 1.52 | 1.18 | 1.50 | 327 288 325 |
| 270.4 | 1.69 | 1.40 | 1.68 | 351 320 351 |
| 275.4 | 1.82 | 1.58 | 1.82 | 372 346 372 |
| 280.4 | 1.93 | 1.73 | 1.94 | 390 369 390 |
| 285.4 | 2.03 | 1.86 | 2.03 | 406 389 407 |
| 290.4 | 2.11 | 1.97 | 2.12 | 422 407 423 |
| 295.4 | 2.18 | 2.06 | 2.19 | 436 424 437 |
| 300.4 | 2.25 | 2.15 | 2.25 | 450 440 451 |
| 305.4 | 2.30 | 2.22 | 2.31 | 464 455 464 |
| 310.4 | 2.36 | 2.29 | 2.36 | 476 470 477 |
| 315.4 | 2.40 | 2.35 | 2.41 | 489 484 489 |

Where some of the whole tensor's principal values are negative and others positive the crystal is hyperbolic, and guides light on cones. These are the ranges over which the number of negative values stays the same, leaving out those narrower than 3 cm⁻¹:

| From (cm⁻¹) | To (cm⁻¹) | Signs |
| --- | --- | --- |
| 113 | 116 | two negative |
| 138 | 142 | two negative |
| 158 | 166 | one principal value negative |
| 168 | 172 | one principal value negative |
| 182 | 186 | one principal value negative |
| 192 | 196 | one principal value negative |
| 214 | 226 | two negative |
| 226 | 232 | one principal value negative |
| 232 | 236 | one principal value negative |
| 237 | 242 | one principal value negative |
| 242 | 248 | two negative |
| 248 | 251 | two negative |

A flat face binds a surface polariton near where ε rises through −1, and a small sphere resonates where it rises through −2. Taking each axis as if it were isotropic, and leaving out crossings that lie within 1 cm⁻¹ of a mode with strength along that axis:

| Axis | ε = −1 (cm⁻¹) | ε = −2 (cm⁻¹) |
| --- | --- | --- |
| x | 79, 93, 118, 129, 151, 158, 185, 195, 209, 219, 246 | 129, 151, 184, 194, 209, 217, 245 |
| y | 44, 50, 116, 134, 153, 224, 246 | 44, 50, 116, 134, 150, 223, 244 |
| z | 94, 114, 152, 164, 184, 218, 233, 247 | 94, 114, 151, 162, 183, 217, 246 |

With a break of under 0.5 cm⁻¹ taken as none, the widest band in which ε is under −1 is 212.3–219.2 cm⁻¹ along x, 135.0–152.6 cm⁻¹ along y and 156.5–164.3 cm⁻¹ along z. Such a band can end within 1 cm⁻¹ of a mode, and so at a crossing that the table leaves out.

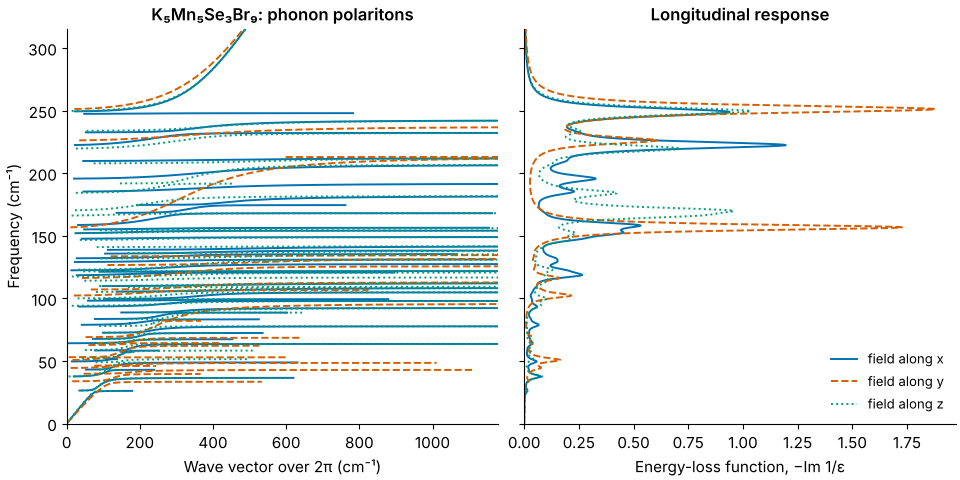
Left: the dispersion of light in polymorph F1 of K5Mn5Se3Br9, without damping, for a field along each Cartesian axis. No wave travels where a curve is missing. Right: the energy-loss function with the assumed widths, which peaks at the longitudinal frequencies.

The widest ranges over which it is hyperbolic without a break, on a grid with steps of 0.05 cm⁻¹, are 212–232, 237–252 and 108–119 cm⁻¹.
